# Inelastic neutron scattering: VCo5F20, polymorph S9

The nominal charges in VCo5F20 are V +5, Co +3 and F -1.

The phonons here are calculated in the learned interatomic potential that was used for the structure search.

A neutron that creates a phonon loses that phonon's energy, so the scattering at each momentum transfer Q maps the spectrum. For one mode of angular frequency ω and eigenvector e, the strength is |Σ b·exp(−Q·U·Q/2)·(Q·e)/√m|²·(n + 1)·ħ/(2ω). Σ runs over the primitive cell's N atoms, b is the natural element's coherent scattering length in pymatgen's table, U the atom's mean square displacement, m its mass and n the mode's occupation. The dynamical matrix is taken at Q with the atoms' positions in its phases, so e already holds the phase factor through which the atoms interfere. S(Q, E) is the sum of the strengths in an energy bin, averaged over the directions of Q, and divided by N and by the bin's width. Modes under 0.1 THz are left out.

## Polymorph S9

The phonons are the learned potential's, from a supercell of 2990 atoms. In each of 40 shells of Q, 0.25 1/Å thick, 100 vectors were drawn at random. The table gives S(Q, E) in thousandths of fm² per meV and atom, averaged over ranges of Q in 1/Å. Empty rows are skipped. Below the optical modes the scattering comes from few of the vectors, and is the least sure. Warming fills the low modes, but its thermal factor also weakens every one-phonon line, so the warm spectrum can lie under the cold one at high energies.

| Energy (meV) | 20 K, Q 0 to 2 | 20 K, Q 2 to 4 | 20 K, Q 4 to 6 | 20 K, Q 6 to 8 | 20 K, Q 8 to 10 | 300 K, Q 2 to 10 |
| --- | --- | --- | --- | --- | --- | --- |
| 0.0 to 2.6 | 0.1 | 6.3 | 12.2 | 8.3 | 17.4 | 68.3 |
| 2.6 to 5.2 | 0.3 | 5.4 | 19.0 | 28.1 | 56.0 | 102.6 |
| 5.2 to 7.7 | 1.0 | 21.3 | 50.6 | 101.8 | 127.3 | 176.9 |
| 7.7 to 10.3 | 1.6 | 33.3 | 75.5 | 130.1 | 170.9 | 187.5 |
| 10.3 to 12.9 | 1.5 | 29.4 | 74.6 | 128.3 | 169.0 | 153.1 |
| 12.9 to 15.5 | 1.8 | 33.5 | 82.8 | 139.2 | 186.6 | 149.4 |
| 15.5 to 18.1 | 2.2 | 36.2 | 92.8 | 161.7 | 216.2 | 148.3 |
| 18.1 to 20.7 | 2.4 | 31.3 | 76.4 | 125.7 | 180.8 | 113.4 |
| 20.7 to 23.2 | 2.0 | 23.3 | 59.8 | 99.7 | 143.8 | 86.2 |
| 23.2 to 25.8 | 2.0 | 19.0 | 50.1 | 88.9 | 122.7 | 69.0 |
| 25.8 to 28.4 | 2.0 | 15.8 | 40.5 | 70.6 | 99.3 | 54.1 |
| 28.4 to 31.0 | 2.2 | 15.8 | 39.0 | 68.4 | 100.6 | 49.5 |
| 31.0 to 33.6 | 2.3 | 14.1 | 35.1 | 58.4 | 88.8 | 43.1 |
| 33.6 to 36.2 | 1.8 | 9.8 | 25.1 | 44.3 | 67.6 | 31.0 |
| 36.2 to 38.7 | 1.9 | 9.9 | 25.3 | 46.2 | 68.7 | 29.8 |
| 38.7 to 41.3 | 2.7 | 11.4 | 29.2 | 56.1 | 73.6 | 32.5 |
| 41.3 to 43.9 | 2.3 | 9.6 | 24.8 | 46.3 | 68.2 | 27.2 |
| 43.9 to 46.5 | 1.3 | 6.8 | 17.7 | 32.4 | 44.4 | 19.4 |
| 46.5 to 49.1 | 0.9 | 5.4 | 14.1 | 24.7 | 36.9 | 16.2 |
| 49.1 to 51.7 | 0.7 | 4.0 | 10.1 | 17.7 | 25.8 | 11.4 |
| 51.7 to 54.2 | 0.3 | 2.1 | 5.2 | 8.3 | 13.5 | 5.7 |
| 54.2 to 56.8 | 0.3 | 1.9 | 5.6 | 10.7 | 15.0 | 6.5 |
| 56.8 to 59.4 | 0.3 | 2.2 | 5.4 | 9.9 | 13.9 | 6.0 |
| 59.4 to 62.0 | 0.8 | 4.1 | 11.0 | 18.5 | 30.4 | 12.0 |
| 62.0 to 64.6 | 0.8 | 3.9 | 9.9 | 18.3 | 26.6 | 11.2 |
| 64.6 to 67.2 | 0.4 | 2.6 | 6.1 | 10.8 | 17.1 | 6.6 |
| 67.2 to 69.7 | 0.4 | 2.1 | 5.6 | 10.0 | 17.3 | 6.2 |
| 69.7 to 72.3 | 0.5 | 2.2 | 5.8 | 9.5 | 15.4 | 6.0 |
| 72.3 to 74.9 | 0.4 | 1.7 | 4.3 | 7.6 | 12.2 | 4.7 |
| 74.9 to 77.5 | 0.6 | 2.1 | 5.8 | 10.4 | 15.8 | 6.3 |
| 77.5 to 80.1 | 0.7 | 2.0 | 4.8 | 9.1 | 15.3 | 5.6 |
| 85.2 to 87.8 | 0.5 | 1.5 | 4.3 | 7.9 | 11.6 | 3.5 |
| 87.8 to 90.4 | 0.3 | 1.4 | 3.3 | 6.4 | 9.8 | 3.0 |
| 90.4 to 93.0 | 0.2 | 1.3 | 3.1 | 5.9 | 8.0 | 2.6 |
| 95.6 to 98.2 | 0.1 | 0.4 | 1.3 | 2.3 | 3.0 | 0.9 |
| 98.2 to 100.7 | 0.1 | 0.7 | 1.8 | 3.2 | 4.9 | 1.4 |
| 100.7 to 103.3 | 0.1 | 0.7 | 1.8 | 2.9 | 3.9 | 1.3 |
| 103.3 to 105.9 | 0.0 | 0.1 | 0.3 | 0.5 | 0.5 | 0.2 |

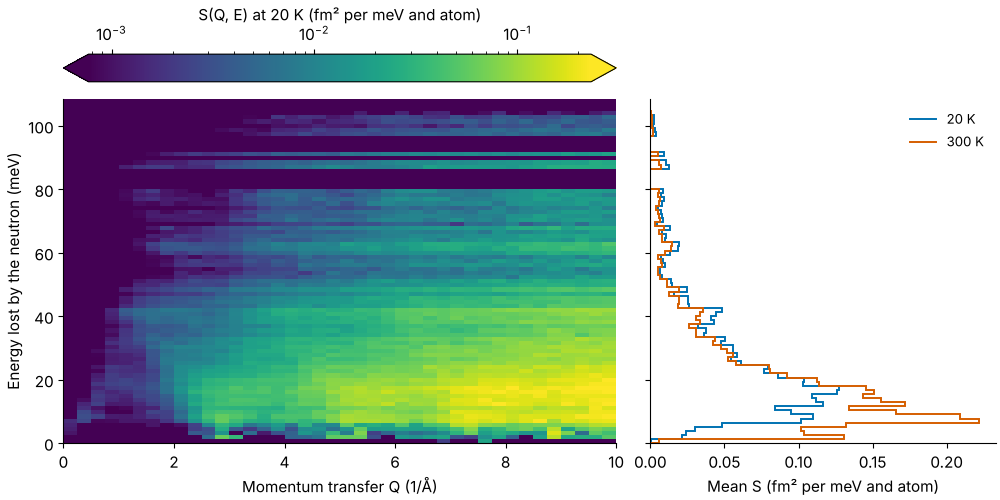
The coherent one-phonon scattering by a powder of S9 at 20 K (left, on a logarithmic scale), and its mean over Q from 2 to 10 1/Å at two temperatures (right). The speckle comes from sampling 100 vectors in each shell of Q.

These are the peaks of the mean spectrum at 20 K. A peak is a bin, 1.29 meV wide, that stands over three combined standard errors above the dip between it and any higher one. The search starts after the first bin that lies wholly above 0.1 THz, and at most the ten highest are listed.

| Energy (meV) | THz | S (fm² per meV and atom) | Standard error of S over ten batches of directions |
| --- | --- | --- | --- |
| 8.4 | 2.03 | 0.1097 | ±0.0028 |
| 17.4 | 4.22 | 0.1272 | ±0.0014 |
| 42.0 | 10.15 | 0.0485 | ±0.0008 |
| 48.4 | 11.71 | 0.0245 | ±0.0004 |
| 56.2 | 13.58 | 0.0101 | ±0.0004 |
| 62.6 | 15.15 | 0.0193 | ±0.0006 |
| 67.8 | 16.39 | 0.0130 | ±0.0002 |
| 76.8 | 18.58 | 0.0090 | ±0.0003 |
| 87.2 | 21.08 | 0.0127 | ±0.0003 |
| 91.1 | 22.02 | 0.0092 | ±0.0003 |

## Limits

As a test, six supercells were drawn from the harmonic phonons' own distribution of displacements, with zero-point motion. This is the rms force that the harmonic constants miss in them, as a share of the whole, at the first of 100, 300 and 600 K where it passes 40%. The test's supercell is smaller than the phonons', and has harmonic constants of its own. A large share need not shift an element's mean frequency much.

| T (K) | All atoms of S9 | F | V | Co |
| --- | --- | --- | --- | --- |
| 600 | 43% | 43% | 37% | 45% |

The bars cover the sampling alone. Incoherent scattering, absorption, scattering by several phonons and the modes' widths are left out, as is which Q and E an instrument can reach. In S9 43% of the rms force at 600 K isn't harmonic, so its values at that temperature and above are rough. No separate long-range electric term is added to the phonons, so the splitting of longitudinal from transverse optical modes is missing at Γ and rough near it. The potential has no spins, and magnetic scattering is left out.
